# Thermal expansion and heat capacity: Ca2Sn5I2O6, polymorph S1

The nominal charges in Ca2Sn5I2O6 are Ca +2, Sn +2, I -1 and O -2.

The phonons here are calculated in the learned interatomic potential that was used for the structure search.

A harmonic crystal doesn't expand. A real one does because its frequencies change with strain, so that straining it can lower the phonons' free energy at the cost of some elastic energy. Two routes are taken. The first expands to first order about the static structure, which gives every direction. The second finds the least of the free energy over several volumes, which also gives the bulk modulus against temperature, but it keeps the static shape of the cell at each volume. Neither includes the change of frequency that the phonons' own amplitudes bring.

## Polymorph S1

The structure (P-1, 30 atoms) was taken from DFT and relaxed again in the learned potential, since phonons need a structure at rest in the forces that are used. Its volume went from 23.556 to 23.308 Å³ per atom, a change of −1.1%, and the furthest that an atom moved within the cell was 0.077 Å. The conventional cell is then a = 8.277, b = 9.542 and c = 10.303 Å, with α = 70.8°, β = 83.7° and γ = 65.5°.

The force constants come from moving each of the 30 atoms of the primitive cell by ±0.02 Å along three axes, in a supercell of 1860 atoms whose shortest repeat is 37.4 Å. On a mesh of 10×8×8 wave vectors, which avoids Γ, the frequencies reach 22.11 THz and average 7.14 THz. As interpolated, the lowest is imaginary, at 0.16i THz, and the 0.01% of the modes that are imaginary or under 0.1 THz are left out of every sum.

The softest interpolated modes were calculated again in supercells that hold their wave vectors, which are given in the conventional cell's reciprocal axes.

| q | Atoms in the supercell | Lowest mode as interpolated (THz) | Calculated directly (THz) |
| --- | --- | --- | --- |
| (0, −1/7, 0) | 210 | 0.22i | 0.18 |
| (0, 1/6, 0) | 180 | 0.21i | 0.21 |

The mesh's modes are spread as follows, per atom of the crystal. Each mode is divided among the elements by their shares of its kinetic energy.

| Frequency (THz) | All | O | Ca | Sn | I |
| --- | --- | --- | --- | --- | --- |
| 0.00 to 0.74 | 0.0467 | 0.0037 | 0.0026 | 0.0269 | 0.0135 |
| 0.74 to 1.47 | 0.2262 | 0.0106 | 0.0071 | 0.1023 | 0.1062 |
| 1.47 to 2.21 | 0.2927 | 0.0139 | 0.0101 | 0.1327 | 0.1360 |
| 2.21 to 2.95 | 0.3182 | 0.0213 | 0.0142 | 0.1946 | 0.0882 |
| 2.95 to 3.68 | 0.2471 | 0.0211 | 0.0120 | 0.1779 | 0.0361 |
| 3.68 to 4.42 | 0.1874 | 0.0219 | 0.0261 | 0.1271 | 0.0124 |
| 4.42 to 5.16 | 0.0841 | 0.0103 | 0.0215 | 0.0514 | 0.0009 |
| 5.16 to 5.90 | 0.1479 | 0.0413 | 0.0507 | 0.0533 | 0.0025 |
| 5.90 to 6.63 | 0.1478 | 0.0390 | 0.0826 | 0.0229 | 0.0034 |
| 6.63 to 7.37 | 0.0684 | 0.0206 | 0.0364 | 0.0112 | 0.0002 |
| 7.37 to 8.11 | 0.0995 | 0.0322 | 0.0501 | 0.0171 | 0.0001 |
| 8.11 to 8.84 | 0.1005 | 0.0427 | 0.0425 | 0.0152 | 0.0001 |
| 8.84 to 9.58 | 0.0762 | 0.0514 | 0.0193 | 0.0054 | 0.0001 |
| 9.58 to 10.32 | 0.0904 | 0.0794 | 0.0046 | 0.0064 | 0.0001 |
| 10.32 to 11.05 | 0.1245 | 0.1091 | 0.0060 | 0.0094 | 0.0001 |
| 11.05 to 11.79 | 0.1089 | 0.0981 | 0.0041 | 0.0066 | 0.0001 |
| 11.79 to 12.53 | 0.0924 | 0.0815 | 0.0027 | 0.0082 | 0.0000 |
| 12.53 to 13.27 | 0.0800 | 0.0721 | 0.0019 | 0.0060 | 0.0000 |
| 13.27 to 14.00 | 0.0736 | 0.0675 | 0.0013 | 0.0048 | 0.0000 |
| 14.00 to 14.74 | 0.0538 | 0.0483 | 0.0006 | 0.0048 | 0.0000 |
| 14.74 to 15.48 | 0.0568 | 0.0534 | 0.0007 | 0.0027 | 0.0000 |
| 15.48 to 16.21 | 0.0513 | 0.0478 | 0.0010 | 0.0024 | 0.0000 |
| 16.21 to 16.95 | 0.0560 | 0.0528 | 0.0010 | 0.0023 | 0.0000 |
| 16.95 to 17.69 | 0.0941 | 0.0892 | 0.0009 | 0.0040 | 0.0000 |
| 17.69 to 18.42 | 0.0087 | 0.0081 | 0.0001 | 0.0005 | 0.0000 |
| 20.64 to 21.37 | 0.0204 | 0.0193 | 0.0000 | 0.0011 | 0.0000 |
| 21.37 to 22.11 | 0.0462 | 0.0436 | 0.0001 | 0.0026 | 0.0000 |

### Heat capacity and entropy

With x = hν/kT, a mode adds k·x²eˣ/(eˣ − 1)² to the heat capacity, k[x/(eˣ − 1) − ln(1 − e⁻ˣ)] to the entropy, and hν/2 + kT ln(1 − e⁻ˣ) to the free energy. These are averaged over the mesh, and given per atom. The mean square frequency is 79.16 THz², which corresponds to a Debye temperature of (h/k)·√(5⟨ν²⟩/3) = 551 K.

| T (K) | Free energy (meV) | Energy (meV) | Entropy (k) | Cv (k) | Cv (J/(g K)) |
| --- | --- | --- | --- | --- | --- |
| 0 | 44.29 | 44.29 | 0.0000 | 0.0000 | 0.0000 |
| 30 | 44.05 | 44.79 | 0.2842 | 0.5107 | 0.0622 |
| 40 | 43.73 | 45.32 | 0.4613 | 0.7256 | 0.0884 |
| 50 | 43.25 | 46.03 | 0.6436 | 0.9110 | 0.1110 |
| 75 | 41.39 | 48.41 | 1.0863 | 1.2793 | 0.1559 |
| 100 | 38.60 | 51.48 | 1.4950 | 1.5654 | 0.1907 |
| 125 | 34.97 | 55.11 | 1.8703 | 1.7994 | 0.2193 |
| 150 | 30.56 | 59.21 | 2.2160 | 1.9920 | 0.2427 |
| 200 | 19.65 | 68.45 | 2.8311 | 2.2787 | 0.2777 |
| 250 | 6.29 | 78.70 | 3.3615 | 2.4697 | 0.3009 |
| 300 | −9.22 | 89.64 | 3.8239 | 2.5988 | 0.3167 |
| 350 | −26.59 | 101.04 | 4.2317 | 2.6882 | 0.3276 |
| 400 | −45.62 | 112.77 | 4.5950 | 2.7519 | 0.3353 |
| 450 | −66.13 | 124.73 | 4.9220 | 2.7985 | 0.3410 |
| 500 | −87.99 | 136.87 | 5.2187 | 2.8334 | 0.3453 |
| 600 | −135.27 | 161.51 | 5.7399 | 2.8811 | 0.3511 |
| 700 | −186.70 | 186.47 | 6.1864 | 2.9111 | 0.3547 |
| 800 | −241.73 | 211.65 | 6.5765 | 2.9312 | 0.3572 |
| 900 | −299.92 | 236.97 | 6.9226 | 2.9451 | 0.3589 |
| 1000 | −360.93 | 262.40 | 7.2335 | 2.9553 | 0.3601 |

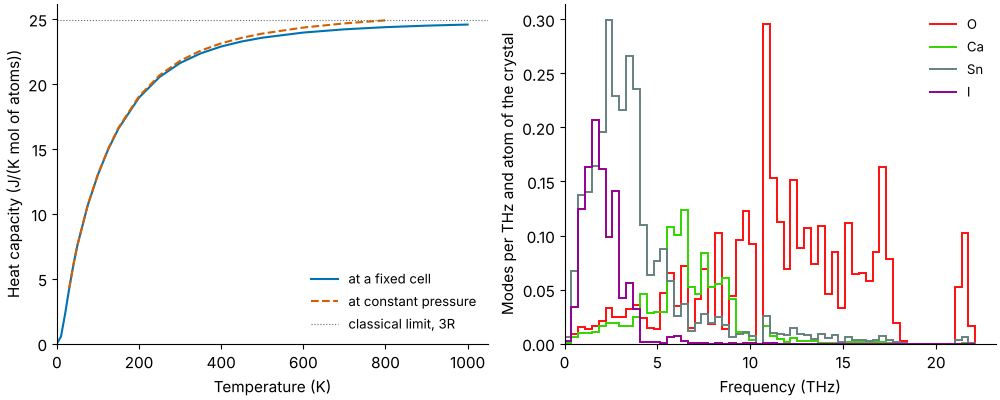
The lattice's heat capacity in S1 (left), and the density of the phonons from which it comes, divided among the elements by their shares of each mode's kinetic energy (right). The curve at constant pressure ends before the strain from warming passes 1.7% in the mean or 3% in one direction.

### Stiffness

The cell was strained by ±0.6% in each of the six Voigt directions, with shears as engineering strains, and its atoms were relaxed each time. x, y and z are the Cartesian axes in which the conventional cell's unit vectors are a = (1.000, 0.000, 0.000), b = (0.414, 0.910, 0.001), c = (0.110, 0.310, 0.944). Stresses are in GPa, and positive in tension.

| Strain | xx | yy | zz | yz | xz | xy | Energy (meV/atom) | Largest shift (Å) |
| --- | --- | --- | --- | --- | --- | --- | --- | --- |
| +xx | 0.434 | 0.032 | 0.092 | 0.031 | −0.020 | −0.017 | 0.193 | 0.020 |
| −xx | −0.454 | −0.036 | −0.100 | −0.031 | 0.024 | 0.018 | 0.197 | 0.020 |
| +yy | 0.032 | 0.113 | 0.024 | −0.001 | −0.002 | 0.014 | 0.052 | 0.023 |
| −yy | −0.036 | −0.126 | −0.023 | 0.003 | 0.003 | −0.015 | 0.054 | 0.024 |
| +zz | 0.094 | 0.024 | 0.267 | 0.050 | 0.005 | 0.004 | 0.117 | 0.024 |
| −zz | −0.097 | −0.024 | −0.275 | −0.052 | −0.004 | −0.004 | 0.119 | 0.028 |
| +yz | 0.031 | −0.001 | 0.052 | 0.044 | 0.009 | 0.002 | 0.019 | 0.017 |
| −yz | −0.031 | 0.003 | −0.049 | −0.043 | −0.010 | −0.002 | 0.019 | 0.018 |
| +xz | −0.023 | −0.002 | 0.005 | 0.009 | 0.134 | 0.030 | 0.059 | 0.010 |
| −xz | 0.021 | 0.002 | −0.006 | −0.010 | −0.135 | −0.029 | 0.061 | 0.010 |
| +xy | −0.018 | 0.013 | 0.006 | 0.003 | 0.029 | 0.075 | 0.035 | 0.016 |
| −xy | 0.017 | −0.016 | −0.005 | −0.002 | −0.029 | −0.075 | 0.033 | 0.016 |

Each column of the stiffness is the difference between two such stresses over 0.012. So C₁₁ = (0.434 − (−0.454))/0.012 = 74.0 GPa. Making the matrix symmetric and giving it the relaxed structure's symmetry changes no entry by more than 0.2 GPa.

| C (GPa) | xx | yy | zz | yz | xz | xy |
| --- | --- | --- | --- | --- | --- | --- |
| xx | 74.0 | 5.7 | 16.0 | 5.2 | −3.7 | −2.9 |
| yy | 5.7 | 19.9 | 3.9 | −0.3 | −0.4 | 2.4 |
| zz | 16.0 | 3.9 | 45.1 | 8.5 | 0.9 | 0.8 |
| yz | 5.2 | −0.3 | 8.5 | 7.2 | 1.5 | 0.4 |
| xz | −3.7 | −0.4 | 0.9 | 1.5 | 22.4 | 4.9 |
| xy | −2.9 | 2.4 | 0.8 | 0.4 | 4.9 | 12.5 |

Its least eigenvalue is 5.1 GPa, so it resists every strain. Its inverse is the compliance S, and one over the sum of S's upper left nine entries is the static bulk modulus under even pressure, 13.6 GPa.

### Grüneisen parameters

The force constants were calculated again in each of the twelve strained cells. A mode with eigenvector e and angular frequency ω then has γᵢ = −⟨e|∂D/∂εᵢ|e⟩/(2ω²) = −∂ln ω/∂εᵢ, where D is the dynamical matrix, and its volume parameter is the mean of γ along x, y and z. The optical modes at Γ are these. Modes within 0.005 THz share their mean. No separate long-range electric term is added to the phonons, so the splitting of longitudinal from transverse optical modes is missing at Γ and rough near it.

| Mode | THz | Mostly | γ xx | γ yy | γ zz | γ volume |
| --- | --- | --- | --- | --- | --- | --- |
| 4 | 0.61 | Sn 50% | −3.28 | −1.32 | −6.93 | −3.84 |
| 5 | 0.97 | I 48% | 1.72 | −0.22 | 4.03 | 1.85 |
| 6 | 1.23 | I 86% | −0.29 | −0.43 | −0.41 | −0.38 |
| 7 | 1.28 | I 69% | 0.33 | 1.09 | 1.86 | 1.09 |
| 8 | 1.29 | Sn 55% | 0.93 | −0.60 | 1.50 | 0.61 |
| 9 | 1.59 | I 67% | 2.77 | 0.84 | 0.60 | 1.40 |
| 10 | 1.65 | I 75% | 2.14 | 1.38 | 0.33 | 1.29 |
| 11 | 1.66 | Sn 47% | 2.31 | 0.59 | 0.75 | 1.21 |
| 12 | 1.70 | Sn 77% | 2.45 | −0.06 | 0.74 | 1.04 |
| 13 | 1.77 | Sn 55% | 0.36 | −1.43 | 0.98 | −0.03 |
| 14 | 1.86 | I 82% | −0.61 | −0.66 | 0.41 | −0.29 |
| 15 | 1.90 | Sn 73% | 1.46 | 1.35 | 0.35 | 1.05 |
| 16 | 1.98 | I 49% | 1.13 | 1.20 | 0.16 | 0.83 |
| 17 | 2.05 | I 65% | 0.86 | 0.30 | 0.91 | 0.69 |
| 18 | 2.09 | Sn 83% | −0.25 | 0.02 | 0.24 | 0.00 |
| 19 | 2.41 | Sn 79% | 0.27 | −0.06 | 0.83 | 0.34 |
| 20 | 2.43 | Sn 72% | 0.63 | 0.59 | −0.13 | 0.36 |
| 21 | 2.45 | Sn 89% | 0.71 | 0.07 | 0.29 | 0.36 |
| 22 | 2.63 | Sn 59% | 0.09 | 0.05 | 0.33 | 0.16 |
| 23 | 2.64 | I 63% | 0.09 | 0.05 | 0.33 | 0.16 |
| 24 | 2.80 | Sn 68% | 0.94 | 0.66 | 0.59 | 0.73 |
| 25 | 2.83 | Sn 67% | 0.17 | −0.18 | 0.65 | 0.21 |
| 26 | 2.96 | I 63% | 1.31 | 2.01 | 0.51 | 1.27 |
| 27 | 3.01 | Sn 70% | 0.94 | 0.77 | 0.79 | 0.83 |
| 28 | 3.05 | Sn 65% | 0.72 | 0.66 | 0.44 | 0.61 |
| 29 | 3.12 | Sn 79% | 0.99 | 0.56 | 0.45 | 0.66 |
| 30 | 3.24 | Sn 81% | 0.35 | 0.21 | 0.11 | 0.22 |
| 31 | 3.34 | Sn 85% | 0.73 | 0.30 | 0.75 | 0.60 |
| 32 | 3.49 | Sn 74% | 0.33 | −0.04 | 0.22 | 0.17 |
| 33 | 3.54 | Sn 58% | −0.03 | −0.52 | 0.05 | −0.17 |
| 34 | 3.68 | Sn 73% | 0.06 | 0.02 | 0.03 | 0.04 |
| 35 | 3.75 | Sn 64% | 0.57 | −0.51 | 0.45 | 0.17 |
| 36 | 3.77 | Sn 61% | 0.92 | −0.11 | 1.08 | 0.63 |
| 37 | 3.89 | Sn 80% | 1.26 | 0.14 | 0.48 | 0.63 |
| 38 | 4.14 | Sn 83% | 1.10 | 0.16 | 0.55 | 0.60 |
| 39 | 4.35 | Sn 54% | 0.95 | 0.25 | 0.72 | 0.64 |
| 40 | 4.62 | Sn 53% | 0.25 | 0.32 | −0.10 | 0.16 |
| 41 | 4.73 | Sn 69% | 0.97 | 0.11 | 0.16 | 0.41 |
| 42 | 5.11 | Sn 60% | 0.66 | 0.12 | 0.50 | 0.43 |
| 43 | 5.14 | Sn 74% | 0.47 | 0.12 | 0.29 | 0.29 |
| 44 | 5.18 | Sn 42% | 0.01 | 0.00 | 0.35 | 0.12 |
| 45 | 5.54 | Ca 55% | 0.41 | 0.07 | 0.41 | 0.30 |
| 46 | 5.68 | O 61% | 0.29 | 0.10 | 0.31 | 0.24 |
| 47 | 5.84 | Ca 72% | 0.49 | 1.55 | 0.32 | 0.79 |
| 48 | 6.03 | Ca 63% | −0.29 | 0.43 | 0.23 | 0.12 |
| 49 | 6.09 | Ca 42% | 0.93 | −0.01 | 1.33 | 0.75 |
| 50 | 6.58 | Ca 71% | 1.37 | 0.36 | 1.68 | 1.14 |
| 51 | 6.61 | Ca 53% | 0.38 | 0.18 | 0.70 | 0.42 |
| 52 | 6.86 | Ca 68% | 0.73 | 0.04 | 0.73 | 0.50 |
| 53 | 7.15 | O 45% | −0.14 | −0.03 | 0.35 | 0.06 |
| 54 | 7.39 | Ca 58% | 0.68 | −0.05 | 1.18 | 0.60 |
| 55 | 7.65 | O 48% | 0.91 | 0.29 | 1.08 | 0.76 |
| 56 | 8.08 | Ca 53% | 1.21 | −0.08 | 0.06 | 0.39 |
| 57 | 8.16 | Ca 56% | 0.82 | 0.03 | 1.07 | 0.64 |
| 58 | 8.32 | O 89% | 0.91 | 0.05 | 0.48 | 0.48 |
| 59 | 8.65 | Ca 63% | 1.33 | −0.07 | 0.23 | 0.49 |
| 60 | 8.98 | Ca 49% | 0.61 | 0.10 | 1.02 | 0.58 |
| 61 | 9.47 | O 91% | 0.60 | 0.16 | 0.35 | 0.37 |
| 62 | 9.48 | O 68% | 0.81 | 0.26 | 0.43 | 0.50 |
| 63 | 9.82 | O 91% | 1.43 | 0.11 | 0.21 | 0.58 |
| 64 | 9.84 | O 91% | 1.35 | 0.06 | 0.35 | 0.58 |
| 65 | 10.87 | O 86% | 0.98 | 0.01 | 0.21 | 0.40 |
| 66 | 10.87 | O 87% | 0.98 | 0.01 | 0.21 | 0.40 |
| 67 | 10.90 | O 84% | 0.96 | −0.04 | 0.10 | 0.34 |
| 68 | 10.90 | O 92% | 1.16 | 0.14 | 0.29 | 0.53 |
| 69 | 11.22 | O 94% | 0.71 | 0.11 | 0.54 | 0.45 |
| 70 | 11.39 | O 90% | 1.21 | 0.10 | 0.42 | 0.58 |
| 71 | 11.57 | O 90% | 0.96 | 0.06 | 0.20 | 0.41 |
| 72 | 11.92 | O 87% | 0.67 | 0.17 | 0.56 | 0.47 |
| 73 | 12.18 | O 94% | 0.77 | 0.13 | 0.39 | 0.43 |
| 74 | 12.32 | O 85% | 0.67 | 0.00 | 0.35 | 0.34 |
| 75 | 12.77 | O 87% | 0.78 | 0.02 | 0.11 | 0.30 |
| 76 | 13.16 | O 93% | 0.91 | 0.09 | 0.49 | 0.50 |
| 77 | 13.27 | O 89% | 1.22 | 0.12 | 0.83 | 0.72 |
| 78 | 13.65 | O 91% | 0.58 | 0.06 | 0.46 | 0.37 |
| 79 | 13.87 | O 92% | 0.37 | 0.08 | 0.43 | 0.29 |
| 80 | 14.48 | O 90% | 0.54 | 0.00 | 0.38 | 0.31 |
| 81 | 15.15 | O 95% | 0.52 | 0.07 | 0.05 | 0.21 |
| 82 | 15.26 | O 93% | 1.06 | 0.21 | 1.05 | 0.77 |
| 83 | 15.40 | O 93% | 0.60 | −0.11 | 0.25 | 0.25 |
| 84 | 16.04 | O 95% | 0.73 | 0.17 | 0.84 | 0.58 |
| 85 | 16.96 | O 95% | 0.70 | 0.08 | 0.45 | 0.41 |
| 86 | 17.02 | O 95% | 0.75 | 0.06 | 0.73 | 0.51 |
| 87 | 17.29 | O 93% | 0.64 | 0.00 | 0.59 | 0.41 |
| 88 | 17.31 | O 96% | 0.83 | 0.15 | 0.44 | 0.47 |
| 89 | 21.38 | O 95% | 0.28 | −0.09 | 0.27 | 0.15 |
| 90 | 21.52 | O 94% | 0.31 | −0.02 | 0.25 | 0.18 |

Over the whole mesh, with the branches numbered by frequency at each wave vector:

| Branch | Range (THz) | Mean γ | Its standard deviation | Heat capacity at 300 K (k) | Mostly |
| --- | --- | --- | --- | --- | --- |
| 1 | 0.16i to 0.83 | 1.35 | 1.69 | 0.993 | Sn 58% |
| 2 | 0.17 to 0.90 | 0.85 | 1.37 | 0.999 | Sn 55% |
| 3 | 0.27 to 1.02 | 0.83 | 1.13 | 0.998 | Sn 51% |
| 4 | 0.61 to 1.11 | 0.59 | 0.91 | 0.998 | I 46% |
| 5 | 0.98 to 1.23 | 0.62 | 0.70 | 0.997 | I 52% |
| 6 | 1.09 to 1.29 | 0.70 | 0.64 | 0.997 | I 59% |
| 7 | 1.16 to 1.43 | 1.13 | 0.51 | 0.996 | I 51% |
| 8 | 1.27 to 1.49 | 1.10 | 0.35 | 0.996 | Sn 53% |
| 9 | 1.38 to 1.62 | 1.22 | 0.29 | 0.995 | I 50% |
| 10 | 1.52 to 1.71 | 1.20 | 0.34 | 0.994 | I 55% |
| 11 | 1.61 to 1.76 | 0.94 | 0.37 | 0.994 | I 54% |
| 12 | 1.66 to 1.87 | 0.85 | 0.39 | 0.993 | I 48% |
| 13 | 1.76 to 1.94 | 0.71 | 0.34 | 0.993 | I 49% |
| 14 | 1.81 to 1.98 | 0.60 | 0.43 | 0.992 | I 48% |
| 15 | 1.88 to 2.10 | 0.52 | 0.49 | 0.992 | Sn 53% |
| 16 | 1.95 to 2.18 | 0.43 | 0.40 | 0.991 | Sn 48% |
| 17 | 2.01 to 2.25 | 0.49 | 0.32 | 0.990 | Sn 55% |
| 18 | 2.10 to 2.34 | 0.32 | 0.32 | 0.989 | Sn 60% |
| 19 | 2.25 to 2.43 | 0.41 | 0.25 | 0.988 | Sn 64% |
| 20 | 2.33 to 2.49 | 0.56 | 0.20 | 0.988 | Sn 63% |
| 21 | 2.43 to 2.55 | 0.49 | 0.17 | 0.987 | Sn 75% |
| 22 | 2.50 to 2.62 | 0.47 | 0.21 | 0.986 | Sn 69% |
| 23 | 2.54 to 2.70 | 0.42 | 0.30 | 0.986 | Sn 61% |
| 24 | 2.61 to 2.80 | 0.42 | 0.33 | 0.985 | Sn 49% |
| 25 | 2.67 to 2.88 | 0.47 | 0.35 | 0.984 | Sn 50% |
| 26 | 2.75 to 2.96 | 0.64 | 0.31 | 0.983 | Sn 59% |
| 27 | 2.86 to 3.03 | 0.75 | 0.41 | 0.982 | Sn 56% |
| 28 | 2.95 to 3.15 | 0.45 | 0.22 | 0.980 | Sn 74% |
| 29 | 3.07 to 3.29 | 0.37 | 0.15 | 0.979 | Sn 75% |
| 30 | 3.19 to 3.38 | 0.34 | 0.13 | 0.977 | Sn 76% |
| 31 | 3.26 to 3.49 | 0.43 | 0.12 | 0.976 | Sn 80% |
| 32 | 3.42 to 3.56 | 0.21 | 0.13 | 0.974 | Sn 75% |
| 33 | 3.50 to 3.67 | 0.17 | 0.17 | 0.973 | Sn 68% |
| 34 | 3.59 to 3.73 | 0.17 | 0.15 | 0.972 | Sn 66% |
| 35 | 3.64 to 3.78 | 0.27 | 0.19 | 0.971 | Sn 70% |
| 36 | 3.72 to 3.85 | 0.41 | 0.18 | 0.970 | Sn 69% |
| 37 | 3.80 to 3.99 | 0.41 | 0.12 | 0.968 | Sn 76% |
| 38 | 3.95 to 4.14 | 0.53 | 0.18 | 0.966 | Sn 78% |
| 39 | 4.14 to 4.42 | 0.58 | 0.07 | 0.961 | Sn 55% |
| 40 | 4.38 to 4.70 | 0.61 | 0.26 | 0.958 | Sn 55% |
| 41 | 4.68 to 4.87 | 0.21 | 0.10 | 0.953 | Sn 61% |
| 42 | 4.88 to 5.12 | 0.27 | 0.05 | 0.949 | Sn 63% |
| 43 | 5.14 to 5.42 | 0.26 | 0.06 | 0.943 | Sn 70% |
| 44 | 5.20 to 5.57 | 0.36 | 0.12 | 0.939 | O 43% |
| 45 | 5.52 to 5.70 | 0.46 | 0.17 | 0.936 | Ca 46% |
| 46 | 5.64 to 5.76 | 0.48 | 0.19 | 0.933 | Ca 40% |
| 47 | 5.75 to 6.04 | 0.41 | 0.32 | 0.929 | Ca 58% |
| 48 | 5.99 to 6.19 | 0.05 | 0.12 | 0.926 | Ca 66% |
| 49 | 6.11 to 6.41 | 0.65 | 0.22 | 0.920 | Ca 48% |
| 50 | 6.34 to 6.57 | 0.75 | 0.20 | 0.916 | Ca 50% |
| 51 | 6.43 to 6.66 | 0.63 | 0.15 | 0.913 | Ca 60% |
| 52 | 6.69 to 7.14 | 0.75 | 0.19 | 0.905 | Ca 64% |
| 53 | 7.05 to 7.36 | 0.35 | 0.15 | 0.897 | Ca 41% |
| 54 | 7.40 to 7.50 | 0.51 | 0.08 | 0.890 | Ca 54% |
| 55 | 7.45 to 7.65 | 0.60 | 0.10 | 0.886 | O 48% |
| 56 | 7.87 to 8.12 | 0.48 | 0.05 | 0.874 | Ca 58% |
| 57 | 8.10 to 8.30 | 0.43 | 0.06 | 0.868 | O 44% |
| 58 | 8.30 to 8.43 | 0.49 | 0.05 | 0.863 | O 69% |
| 59 | 8.62 to 8.66 | 0.49 | 0.01 | 0.855 | Ca 67% |
| 60 | 8.93 to 9.11 | 0.69 | 0.08 | 0.844 | O 47% |
| 61 | 9.20 to 9.51 | 0.45 | 0.11 | 0.832 | O 83% |
| 62 | 9.49 to 9.75 | 0.50 | 0.04 | 0.824 | O 81% |
| 63 | 9.81 to 10.11 | 0.53 | 0.03 | 0.813 | O 90% |
| 64 | 9.84 to 10.15 | 0.54 | 0.04 | 0.811 | O 91% |
| 65 | 10.78 to 10.88 | 0.46 | 0.07 | 0.784 | O 86% |
| 66 | 10.81 to 10.91 | 0.55 | 0.07 | 0.782 | O 89% |
| 67 | 10.88 to 11.05 | 0.41 | 0.10 | 0.780 | O 88% |
| 68 | 10.93 to 11.16 | 0.43 | 0.06 | 0.777 | O 88% |
| 69 | 11.08 to 11.41 | 0.45 | 0.05 | 0.770 | O 90% |
| 70 | 11.28 to 11.53 | 0.46 | 0.03 | 0.763 | O 91% |
| 71 | 11.53 to 11.78 | 0.45 | 0.03 | 0.754 | O 90% |
| 72 | 11.83 to 12.26 | 0.34 | 0.06 | 0.742 | O 87% |
| 73 | 12.17 to 12.45 | 0.34 | 0.13 | 0.731 | O 89% |
| 74 | 12.30 to 12.69 | 0.36 | 0.15 | 0.725 | O 88% |
| 75 | 12.63 to 13.07 | 0.42 | 0.13 | 0.714 | O 89% |
| 76 | 13.04 to 13.27 | 0.50 | 0.10 | 0.702 | O 92% |
| 77 | 13.14 to 13.75 | 0.70 | 0.08 | 0.692 | O 92% |
| 78 | 13.57 to 14.00 | 0.36 | 0.03 | 0.676 | O 91% |
| 79 | 13.86 to 14.44 | 0.31 | 0.04 | 0.666 | O 90% |
| 80 | 14.41 to 14.80 | 0.36 | 0.05 | 0.651 | O 90% |
| 81 | 14.87 to 15.39 | 0.34 | 0.15 | 0.626 | O 94% |
| 82 | 15.01 to 15.79 | 0.38 | 0.23 | 0.618 | O 93% |
| 83 | 15.38 to 16.11 | 0.63 | 0.20 | 0.601 | O 93% |
| 84 | 15.94 to 16.82 | 0.62 | 0.19 | 0.582 | O 94% |
| 85 | 16.76 to 17.07 | 0.45 | 0.13 | 0.563 | O 94% |
| 86 | 16.88 to 17.23 | 0.46 | 0.15 | 0.556 | O 95% |
| 87 | 17.08 to 17.53 | 0.44 | 0.10 | 0.549 | O 95% |
| 88 | 17.26 to 18.23 | 0.33 | 0.16 | 0.539 | O 94% |
| 89 | 21.30 to 21.44 | 0.15 | 0.00 | 0.409 | O 94% |
| 90 | 21.49 to 22.11 | 0.19 | 0.01 | 0.401 | O 94% |

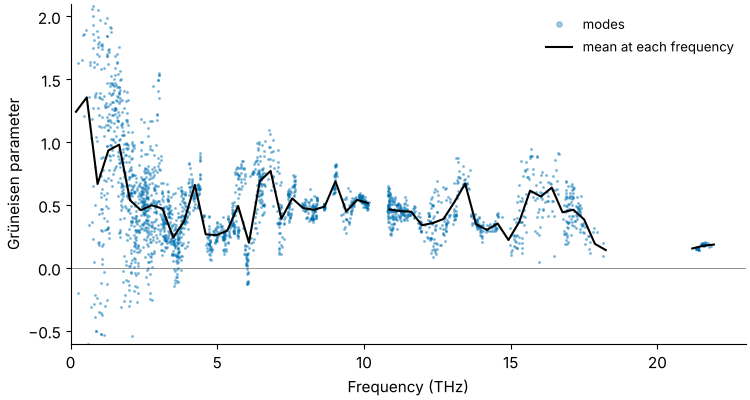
The volume Grüneisen parameters of 2,500 modes of S1 picked at random from the mesh, of which 31 lie outside the plot. A positive one softens as the crystal swells. Modes with a negative one hold 4.2% of the heat capacity at 300 K.

### Expansion to first order

Warming at a fixed cell builds up a thermal pressure, positive in compression, whose slope with temperature is Σ c·γᵢ/V over the modes, where c is a mode's heat capacity. Letting the cell yield turns that into α = S·Σ c·γ/V. At 300 K, Cv = 2.5988 k per atom and V = 23.308 Å³ per atom, so Cv/V = 1.5394 MPa/K.

| Direction | γ, weighted by heat capacity | Thermal pressure's slope (MPa/K) | α (10⁻⁶/K) |
| --- | --- | --- | --- |
| xx | 0.773 | 1.191 | 13.33 |
| yy | 0.299 | 0.461 | 15.24 |
| zz | 0.508 | 0.782 | 18.78 |
| yz | −0.044 | −0.067 | −39.33 |
| xz | −0.127 | −0.196 | −3.73 |
| xy | −0.032 | −0.049 | −2.40 |

The first three add up to a volume coefficient of 47.3×10⁻⁶/K, and the shears are engineering strains. The tensor's principal values are −3.0, 13.6, 36.8×10⁻⁶/K. Zero-point motion alone swells the static cell by 0.54% in volume. The heat capacity at constant pressure adds T·V·α·C·α, which is 0.0208 k per atom at 300 K.

| T (K) | γ = αBV/Cv | α along a (10⁻⁶/K) | along b | along c | α volume | Volume over the static one (%) | Cp (J/(K mol of atoms)) |
| --- | --- | --- | --- | --- | --- | --- | --- |
| 30 | 0.828 | 3.11 | 7.64 | −0.63 | 18.36 | 0.565 | 4.249 |
| 40 | 0.729 | 4.25 | 8.77 | −0.43 | 22.98 | 0.585 | 6.039 |
| 50 | 0.669 | 5.14 | 9.51 | −0.12 | 26.46 | 0.610 | 7.584 |
| 75 | 0.584 | 6.80 | 10.66 | 0.88 | 32.44 | 0.684 | 10.658 |
| 100 | 0.535 | 8.13 | 11.43 | 1.92 | 36.38 | 0.771 | 13.051 |
| 125 | 0.502 | 9.28 | 12.02 | 2.86 | 39.23 | 0.865 | 15.011 |
| 150 | 0.478 | 10.25 | 12.50 | 3.67 | 41.38 | 0.966 | 16.629 |
| 200 | 0.448 | 11.71 | 13.20 | 4.93 | 44.33 | 1.181 | 19.047 |
| 250 | 0.430 | 12.68 | 13.67 | 5.79 | 46.16 | 1.408 | 20.671 |
| 300 | 0.420 | 13.33 | 13.98 | 6.38 | 47.35 | 1.642 | 21.780 |
| 350 | 0.412 | 13.77 | 14.19 | 6.80 | 48.15 | 1.881 | 22.560 |
| 400 | 0.408 | 14.09 | 14.34 | 7.09 | 48.71 | 2.123 | 23.126 |
| 450 | 0.404 | 14.31 | 14.45 | 7.31 | 49.11 | 2.368 | 23.549 |
| 500 | 0.402 | 14.48 | 14.53 | 7.47 | 49.41 | 2.614 | 23.875 |
| 600 | 0.398 | 14.71 | 14.64 | 7.70 | 49.82 | 3.110 | 24.342 |
| 700 | 0.396 | 14.86 | 14.71 | 7.84 | 50.07 | 3.610 | 24.661 |
| 800 | 0.395 | 14.96 | 14.75 | 7.93 | 50.24 | 4.111 | 24.897 |

Under 30 K the mesh is too coarse for the few modes that count. By 900 K the strain from warming has passed 1.7% in the mean or 3% in one direction, and a theory of first order gives no value.

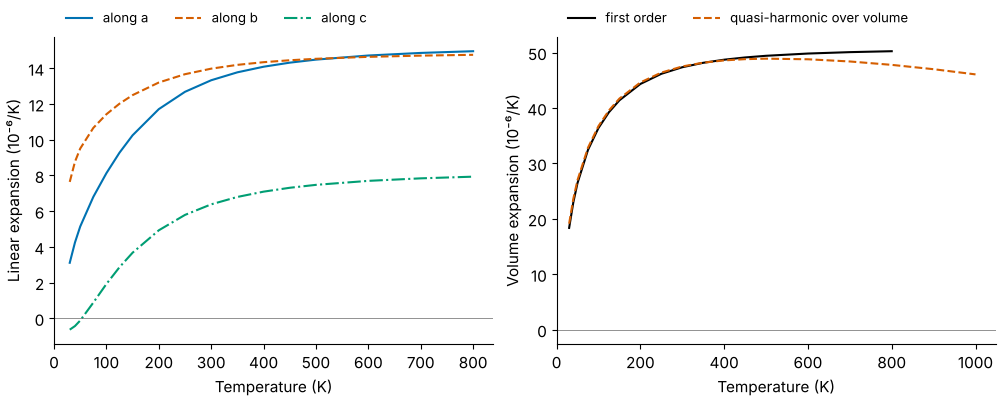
The coefficients of thermal expansion of S1, along the conventional cell's axes to first order (left) and of its volume (right). The first-order curves end before the strain from warming passes 1.7% in the mean or 3% in one direction. The quasi-harmonic curve ends where its least free energy leaves the volumes in the fit, or at 1,000 K.

### The quasi-harmonic approximation over volume

At each of these volumes the cell's shape and the atoms were relaxed in the static potential, and the phonons were calculated again. Energies are in meV per atom, the static one being measured from the static minimum.

| Change (%) | Volume (Å³/atom) | Static energy | Static pressure (GPa) | Lowest mode (THz) | Mean (THz) | Phonons' free energy at 0 K | 300 K | 600 K | 900 K | In the fit |
| --- | --- | --- | --- | --- | --- | --- | --- | --- | --- | --- |
| −3.5 | 22.492 | 1.36 | 0.563 | 0.15i | 7.207 | 44.71 | −8.04 | −133.05 | −296.63 | yes |
| −2.0 | 22.842 | 0.43 | 0.304 | 0.16i | 7.178 | 44.53 | −8.49 | −133.90 | −297.89 | yes |
| −1.0 | 23.075 | 0.10 | 0.143 | 0.14i | 7.157 | 44.40 | −8.88 | −134.64 | −298.99 | yes |
| 0.0 | 23.308 | 0.00 | 0.000 | 0.16i | 7.140 | 44.29 | −9.22 | −135.27 | −299.92 | yes |
| 1.0 | 23.541 | 0.10 | −0.129 | 0.16i | 7.122 | 44.18 | −9.55 | −135.90 | −300.86 | yes |
| 2.0 | 23.774 | 0.37 | −0.244 | 0.17i | 7.107 | 44.09 | −9.89 | −136.56 | −301.83 | yes |
| 3.5 | 24.124 | 1.07 | −0.393 | 0.18i | 7.087 | 43.96 | −10.32 | −137.37 | −303.04 | yes |
| 5.0 | 24.474 | 2.06 | −0.515 | 0.18i | 7.071 | 43.87 | −10.61 | −137.93 | −303.86 | yes |
| 7.0 | 24.940 | 3.76 | −0.644 | 0.20i | 7.051 | 43.74 | −11.08 | −138.82 | −305.19 | yes |
| 9.5 | 25.522 | 6.31 | −0.748 | 0.21i | 7.033 | 43.63 | −11.60 | −139.82 | −306.67 | yes |

Modes that are imaginary or under 0.1 THz are left out of the sums, and take their entropy with them. So the fit uses the longest run of volumes round the static one in which a real lowest mode keeps a third of its frequency, the share that is left out changes by under 0.05%, the cell relaxed, and the results lie on smooth curves.

The static energy is fitted by a third-order Birch–Murnaghan curve, which gives the calculated pressures within 0.01 GPa, and the phonons' free energy by a parabola, which misses it at 300 K by at most 0.057 meV per atom. Their sum F is least at the equilibrium volume. There B = V·∂²F/∂V², α = (∂s/∂V)/B with s the entropy, and Cp = Cv + T·V·B·α².

| T (K) | Volume (Å³/atom) | B (GPa) | α volume (10⁻⁶/K) | The same to first order | Cp (J/(K mol of atoms)) |
| --- | --- | --- | --- | --- | --- |
| 0 | 23.4294 | 13.4 | 0.0 | 0.0 | 0.000 |
| 50 | 23.4461 | 13.3 | 27.0 | 26.5 | 7.599 |
| 75 | 23.4643 | 13.2 | 32.8 | 32.4 | 10.670 |
| 100 | 23.4847 | 13.1 | 36.7 | 36.4 | 13.059 |
| 125 | 23.5067 | 13.1 | 39.6 | 39.2 | 15.016 |
| 150 | 23.5309 | 13.0 | 41.7 | 41.4 | 16.630 |
| 200 | 23.5817 | 12.8 | 44.6 | 44.3 | 19.038 |
| 250 | 23.6355 | 12.7 | 46.4 | 46.2 | 20.649 |
| 300 | 23.6915 | 12.5 | 47.5 | 47.3 | 21.745 |
| 350 | 23.7483 | 12.4 | 48.2 | 48.1 | 22.510 |
| 400 | 23.8051 | 12.3 | 48.6 | 48.7 | 23.060 |
| 450 | 23.8635 | 12.1 | 48.8 | 49.1 | 23.467 |
| 500 | 23.9218 | 12.0 | 48.9 | 49.4 | 23.776 |
| 600 | 24.0392 | 11.8 | 48.8 | 49.8 | 24.207 |
| 700 | 24.1566 | 11.6 | 48.4 | 50.1 | 24.488 |
| 800 | 24.2725 | 11.4 | 47.8 | 50.2 | 24.682 |
| 900 | 24.3884 | 11.3 | 47.0 | none | 24.821 |
| 1000 | 24.5021 | 11.1 | 46.1 | none | 24.925 |

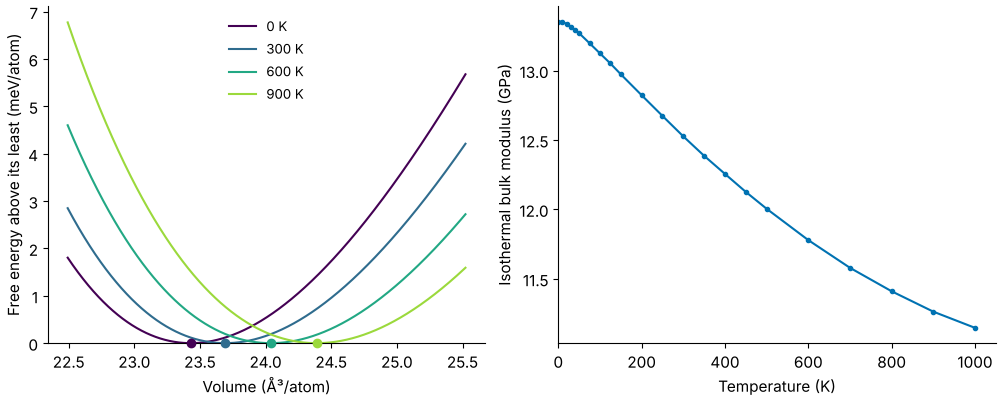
The fitted quasi-harmonic free energy of S1 against volume, each curve measured from its own lowest value, with a dot on each minimum that lies inside the range (left). The bulk modulus is the curvature at the minimum (right).

### Error bars

The first-order calculation was repeated with a supercell of 720 atoms, a mesh of 6×6×6 and strains of ±1.0%. Its lowest mode is 0.18 THz. At 300 K the two runs give the following.

| Run | α along a (10⁻⁶/K) | along b | along c | α volume | γ = αBV/Cv | Static B (GPa) | Cp (J/(K mol of atoms)) | Entropy (J/(K mol of atoms)) |
| --- | --- | --- | --- | --- | --- | --- | --- | --- |
| Main | 13.33 | 13.98 | 6.38 | 47.35 | 0.42 | 13.64 | 21.78 | 31.79 |
| Repeated | 12.65 | 18.50 | 6.89 | 48.15 | 0.43 | 13.68 | 21.77 | 31.81 |

The fit over volume was repeated without an outer volume.

| Fit | B (GPa) | α volume (10⁻⁶/K) |
| --- | --- | --- |
| All volumes | 12.53 | 47.49 |
| Without the smallest | 12.71 | 47.94 |
| Without the largest | 12.64 | 46.89 |

The potential was tested against r²SCAN+rVV10 in a cell of 30 atoms of S1, at rest and with every atom moved at random by about 0.06 Å along each axis, one way and then the opposite way. The part of the forces that changes sign is harmonic, and the part that keeps its sign is anharmonic.

| Part | DFT's rms force (eV/Å) | The potential's over DFT's, by least squares | Rms miss |
| --- | --- | --- | --- |
| Harmonic | 0.7838 | 1.00 | 3% |
| Anharmonic | 0.1661 | 1.00 | 3% |

Scaling each set of constants to match DFT gives a further row. The expansion goes as the cubic constants over the square of the harmonic ones, γ as their plain ratio, B as the harmonic ones, and the entropy as −1.5R times their logarithm.

| Value | Source | Arithmetic | Change |
| --- | --- | --- | --- |
| Volume expansion, first order (10⁻⁶/K) | supercell, mesh and strain | 48.15 − 47.35 | 0.80 |
| Volume expansion, first order (10⁻⁶/K) | the two theories | 47.49 − 47.35 | 0.14 |
| Volume expansion, first order (10⁻⁶/K) | the potential against DFT | 47.35 × (1.00²/1.00 − 1) | 0.00 |
| Volume expansion, quasi-harmonic over volume (10⁻⁶/K) | the two theories | 47.35 − 47.49 | −0.14 |
| Volume expansion, quasi-harmonic over volume (10⁻⁶/K) | the fit's range | 46.89 − 47.49 | −0.60 |
| Volume expansion, quasi-harmonic over volume (10⁻⁶/K) | the potential against DFT | 47.49 × (1.00²/1.00 − 1) | 0.00 |
| Grüneisen parameter, αBV/Cv | supercell, mesh and strain | 0.43 − 0.42 | 0.01 |
| Grüneisen parameter, αBV/Cv | the two theories | 0.14 × 0.0089, which is BV/Cv in 10⁶ K | 0.00 |
| Grüneisen parameter, αBV/Cv | the potential against DFT | 0.42 × (1.00/1.00 − 1) | 0.00 |
| Cp (J/(K mol of atoms)) | supercell, mesh and strain | 21.77 − 21.78 | −0.01 |
| Cp (J/(K mol of atoms)) | the expansion's bar | 2 × 0.81/53.38 × 0.17, which is Cp − Cv; 53.38 is the sum of the principal expansions without their signs | 0.01 |
| Vibrational entropy (J/(K mol of atoms)) | supercell, mesh and strain | 31.81 − 31.79 | 0.02 |
| Vibrational entropy (J/(K mol of atoms)) | the potential against DFT | 1.5R × ln 1.00 | 0.00 |
| Static bulk modulus (GPa) | supercell, mesh and strain | 13.68 − 13.64 | 0.04 |
| Static bulk modulus (GPa) | the potential against DFT | 13.64 × (1/1.00 − 1) | 0.00 |
| Bulk modulus, quasi-harmonic over volume (GPa) | the fit's range | 12.71 − 12.53 | 0.18 |
| Bulk modulus, quasi-harmonic over volume (GPa) | the potential against DFT | 12.53 × (1/1.00 − 1) | 0.00 |

A value's bar is the root of the sum of the squares of its changes, and at least one in the last place that is printed.

## The polymorph's values

| At 300 K | Value | Error bar | The bar covers |
| --- | --- | --- | --- |
| Volume expansion, first order (10⁻⁶/K) | 47.3 | ±0.8 | supercell, mesh and strain; the two theories; the potential against DFT |
| Volume expansion, quasi-harmonic over volume (10⁻⁶/K) | 47.5 | ±0.6 | the two theories; the fit's range; the potential against DFT |
| Grüneisen parameter, αBV/Cv | 0.42 | ±0.01 | supercell, mesh and strain; the two theories; the potential against DFT |
| Cp (J/(K mol of atoms)) | 21.78 | ±0.01 | supercell, mesh and strain; the expansion's bar |
| Vibrational entropy (J/(K mol of atoms)) | 31.79 | ±0.02 | supercell, mesh and strain; the potential against DFT |
| Static bulk modulus (GPa) | 13.6 | ±0.1 | supercell, mesh and strain; the potential against DFT |
| Bulk modulus, quasi-harmonic over volume (GPa) | 12.5 | ±0.2 | the fit's range; the potential against DFT |
| Cp (J/(g K)) | 0.319 | ±0.001 | supercell, mesh and strain; the expansion's bar |
| Debye temperature of the hot limit, from the mean square frequency (K) | 551 | not calculated | nothing |

The linear expansion of S1 at 300 K, to first order and in 10⁻⁶/K, is:

| Run | Along a | Along b | Along c | Least principal value | Middle | Greatest |
| --- | --- | --- | --- | --- | --- | --- |
| Main | 13.3 | 14.0 | 6.4 | −3.0 | 13.6 | 36.8 |
| Repeated with other settings | 12.6 | 18.5 | 6.9 | 2.5 | 12.9 | 32.8 |

No bar covers anharmonicity beyond the quasi-harmonic level or the functional's error. The test against DFT enters only as overall ratios of the forces in a fixed cell, and strains nothing, so the potential's error can be far over these bars, most of all in the bulk modulus. With the force constants interpolated between the supercell's own wave vectors, S1 has imaginary modes down to 0.22i THz, which are left out of any sum that meets them. At q = (0, −1/7, 0) in the conventional cell's reciprocal axes, interpolation gives 0.22i THz, and a supercell that holds that wave vector gives 0.18 THz. So that mode is an artefact of the interpolation. No separate long-range electric term is added to the phonons, so the splitting of longitudinal from transverse optical modes is missing at Γ and rough near it. Values above room temperature assume that the phase survives.
